# Inelastic neutron scattering: Nb5Ag3Cl28, polymorph S3

The nominal charges in Nb5Ag3Cl28 are Nb +5, Ag +1 and Cl -1.

The phonons here are calculated in the learned interatomic potential that was used for the structure search.

A neutron that creates a phonon loses that phonon's energy, so the scattering at each momentum transfer Q maps the spectrum. For one mode of angular frequency ω and eigenvector e, the strength is |Σ b·exp(−Q·U·Q/2)·(Q·e)/√m|²·(n + 1)·ħ/(2ω). Σ runs over the primitive cell's N atoms, b is the natural element's coherent scattering length in pymatgen's table, U the atom's mean square displacement, m its mass and n the mode's occupation. The dynamical matrix is taken at Q with the atoms' positions in its phases, so e already holds the phase factor through which the atoms interfere. S(Q, E) is the sum of the strengths in an energy bin, averaged over the directions of Q, and divided by N and by the bin's width. Modes under 0.1 THz are left out.

## Polymorph S3

The phonons are the learned potential's, from a supercell of 1728 atoms. In each of 40 shells of Q, 0.25 1/Å thick, 100 vectors were drawn at random. The table gives S(Q, E) in thousandths of fm² per meV and atom, averaged over ranges of Q in 1/Å. Empty rows are skipped. Below the optical modes the scattering comes from few of the vectors, and is the least sure. Warming fills the low modes, but its thermal factor also weakens every one-phonon line, so the warm spectrum can lie under the cold one at high energies.

| Energy (meV) | 20 K, Q 0 to 2 | 20 K, Q 2 to 4 | 20 K, Q 4 to 6 | 20 K, Q 6 to 8 | 20 K, Q 8 to 10 | 300 K, Q 2 to 10 |
| --- | --- | --- | --- | --- | --- | --- |
| 0.0 to 1.4 | 3.3 | 93.3 | 193.7 | 452.5 | 1318.8 | 1240.7 |
| 1.4 to 2.9 | 11.6 | 267.8 | 572.9 | 978.7 | 1620.9 | 1667.9 |
| 2.9 to 4.3 | 21.9 | 323.3 | 730.4 | 1335.1 | 1875.7 | 1646.8 |
| 4.3 to 5.8 | 26.9 | 263.4 | 657.8 | 1210.0 | 1569.0 | 1085.0 |
| 5.8 to 7.2 | 26.9 | 254.6 | 637.7 | 1119.3 | 1545.5 | 840.8 |
| 7.2 to 8.6 | 20.0 | 177.3 | 442.7 | 757.2 | 1056.3 | 481.9 |
| 8.6 to 10.1 | 14.8 | 121.1 | 294.3 | 507.3 | 706.0 | 279.6 |
| 10.1 to 11.5 | 11.5 | 89.7 | 235.0 | 386.6 | 537.6 | 200.5 |
| 11.5 to 12.9 | 12.8 | 88.9 | 221.2 | 382.1 | 512.0 | 170.6 |
| 12.9 to 14.4 | 9.3 | 64.4 | 157.4 | 258.1 | 358.4 | 108.7 |
| 14.4 to 15.8 | 9.8 | 73.0 | 175.0 | 304.2 | 413.2 | 121.9 |
| 15.8 to 17.3 | 9.9 | 71.3 | 167.6 | 295.9 | 428.0 | 110.9 |
| 17.3 to 18.7 | 3.5 | 26.7 | 65.4 | 102.0 | 146.6 | 38.9 |
| 18.7 to 20.1 | 12.3 | 92.0 | 222.1 | 356.4 | 520.2 | 120.9 |
| 20.1 to 21.6 | 9.4 | 62.9 | 147.8 | 250.0 | 349.1 | 79.7 |
| 21.6 to 23.0 | 7.6 | 42.8 | 109.0 | 180.4 | 264.4 | 58.6 |
| 23.0 to 24.4 | 6.4 | 34.8 | 86.2 | 148.3 | 203.9 | 46.6 |
| 24.4 to 25.9 | 5.9 | 34.0 | 79.1 | 134.3 | 192.4 | 44.5 |
| 25.9 to 27.3 | 5.2 | 28.2 | 69.5 | 124.2 | 167.3 | 38.5 |
| 27.3 to 28.8 | 4.5 | 26.1 | 67.5 | 112.5 | 168.7 | 38.3 |
| 28.8 to 30.2 | 2.7 | 15.7 | 41.4 | 69.3 | 106.6 | 26.3 |
| 30.2 to 31.6 | 1.1 | 7.0 | 16.2 | 30.5 | 42.8 | 10.2 |
| 31.6 to 33.1 | 3.9 | 25.0 | 63.7 | 112.4 | 157.4 | 36.9 |
| 33.1 to 34.5 | 4.5 | 33.5 | 80.4 | 144.0 | 195.0 | 46.2 |
| 34.5 to 35.9 | 0.6 | 3.0 | 8.1 | 14.8 | 18.6 | 4.5 |
| 38.8 to 40.3 | 0.7 | 2.6 | 7.2 | 14.0 | 18.1 | 3.9 |
| 40.3 to 41.7 | 1.6 | 7.9 | 19.8 | 33.5 | 50.4 | 10.4 |
| 41.7 to 43.1 | 1.6 | 7.5 | 20.1 | 35.7 | 48.3 | 9.7 |
| 43.1 to 44.6 | 1.0 | 6.2 | 15.9 | 29.5 | 40.7 | 7.7 |
| 44.6 to 46.0 | 2.1 | 11.9 | 29.7 | 52.4 | 73.9 | 13.4 |
| 46.0 to 47.4 | 2.1 | 10.2 | 28.9 | 50.0 | 65.2 | 12.3 |
| 47.4 to 48.9 | 2.4 | 11.4 | 31.0 | 53.2 | 75.7 | 13.5 |
| 48.9 to 50.3 | 3.8 | 17.3 | 48.0 | 81.6 | 113.1 | 19.6 |
| 50.3 to 51.8 | 2.2 | 8.8 | 25.4 | 42.5 | 58.2 | 9.9 |
| 51.8 to 53.2 | 2.0 | 8.3 | 24.7 | 40.3 | 54.9 | 9.5 |
| 53.2 to 54.6 | 1.4 | 6.0 | 18.7 | 31.3 | 42.8 | 7.2 |
| 54.6 to 56.1 | 0.2 | 1.0 | 2.7 | 5.1 | 8.4 | 1.2 |

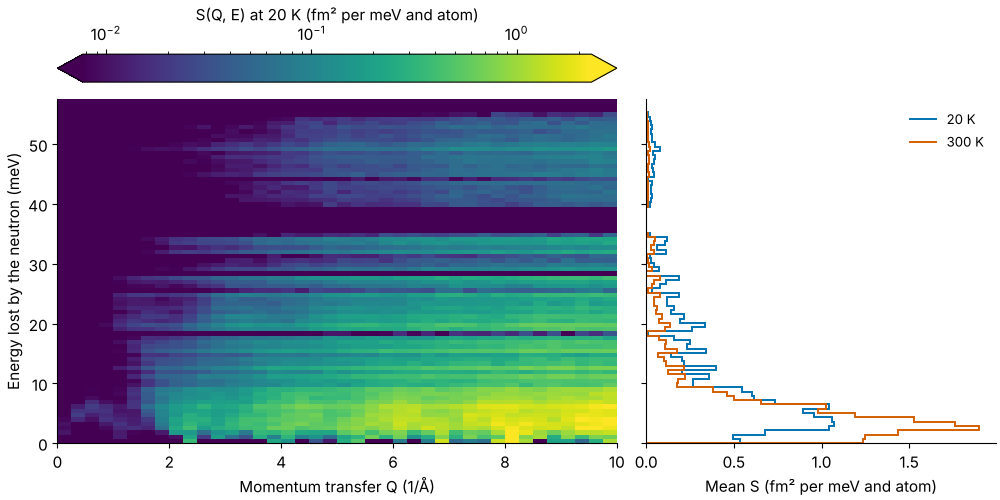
The coherent one-phonon scattering by a powder of S3 at 20 K (left, on a logarithmic scale), and its mean over Q from 2 to 10 1/Å at two temperatures (right). The speckle comes from sampling 100 vectors in each shell of Q.

These are the peaks of the mean spectrum at 20 K. A peak is a bin, 0.72 meV wide, that stands over three combined standard errors above the dip between it and any higher one. The search starts after the first bin that lies wholly above 0.1 THz, and at most the ten highest are listed.

| Energy (meV) | THz | S (fm² per meV and atom) | Standard error of S over ten batches of directions |
| --- | --- | --- | --- |
| 3.2 | 0.78 | 1.0719 | ±0.0209 |
| 6.1 | 1.48 | 1.0440 | ±0.0137 |
| 11.1 | 2.69 | 0.3601 | ±0.0023 |
| 12.6 | 3.04 | 0.3953 | ±0.0069 |
| 15.5 | 3.74 | 0.3432 | ±0.0047 |
| 16.9 | 4.09 | 0.2500 | ±0.0024 |
| 19.8 | 4.78 | 0.3334 | ±0.0034 |
| 21.2 | 5.13 | 0.2129 | ±0.0038 |
| 24.8 | 6.00 | 0.1858 | ±0.0023 |
| 27.7 | 6.69 | 0.1867 | ±0.0026 |

## Limits

As a test, six supercells were drawn from the harmonic phonons' own distribution of displacements, with zero-point motion. This is the rms force that the harmonic constants miss in them, as a share of the whole, at the first of 100, 300 and 600 K where it passes 40%. The test's supercell is smaller than the phonons', and has harmonic constants of its own. A large share need not shift an element's mean frequency much.

| T (K) | All atoms of S3 | Cl | Nb | Ag |
| --- | --- | --- | --- | --- |
| 100 | 20% | 20% | 19% | 44% |
| 600 | 59% | 60% | 39% | 86% |

The bars cover the sampling alone. Incoherent scattering, absorption, scattering by several phonons and the modes' widths are left out, as is which Q and E an instrument can reach. With the force constants interpolated between the supercell's own wave vectors, S3 has imaginary modes down to 0.26i THz, which are left out of any sum that meets them. At q = (0, 1/8, −1/4) in the conventional cell's reciprocal axes, interpolation gives 0.26i THz, and a supercell that holds that wave vector gives 0.25 THz. So that mode is an artefact of the interpolation. In S3 59% of the rms force at 600 K isn't harmonic, so its values at that temperature and above are rough. For Ag in S3 44% of the rms force isn't harmonic at 100 K, so that element's motion is rough from there. No separate long-range electric term is added to the phonons, so the splitting of longitudinal from transverse optical modes is missing at Γ and rough near it.
